# The statistical mechanics of FeCuNiO3

The nominal charges in FeCuNiO3 are Fe +2, Cu +2, Ni +2 and O -2. This works out the orderings within each of its polymorphs, which polymorph is lowest at each temperature, and whether it would split into other compounds. These energies come from a learned interatomic potential, not from DFT, and are for static structures at zero pressure. Heights are in meV per atom above the lowest state that the search found. A structure is given by its space group, its conventional cell in Å and degrees, and one atom of each site, with its Wyckoff position and fractional coordinates. Wave vectors and meshes refer to the primitive cell that was calculated, which isn't always the one printed. An atom's neighbours are those within 1.2 times the distance of its nearest, with each distance scaled by the two atoms' covalent radii, and any within the sum of those radii.

## Exchanges

The energy in eV to exchange two atoms and relax, from the cheapest to the dearest exchange tried:
In S1, in a cell of 48 atoms: Fe with Ni, 0.40 to 1.16; Fe with Cu, 1.98 to 2.36; Ni with Cu, 1.56 to 1.63.
In S3, in a cell of 48 atoms: Fe with Ni, 0.12 to 0.26; Fe with Cu, 1.82 to 1.92; Ni with Cu, 1.66.
In S214, in a cell of 36 atoms: Fe with Ni, 0.08 to 1.20; Fe with Cu, 2.20 to 2.82; Ni with Cu, 1.54 to 1.58.

## Framework F1

Framework F1 was taken from state S1. In its cell of 48 atoms, Fe and Ni share sites, which gives 12870 arrangements. With the shared sites taken as alike it has space group R-3m, and 16 symmetry operations map the cell on itself. Symmetry leaves 946 distinct ones, and all were relaxed.

The lowest ordering of F1:
Pm; a 5.182, b 2.999, c 16.280, α 90.0, β 96.2, γ 90.0
Fe 1b 0.720 0.500 0.654
Fe 1a 0.780 0.000 0.346
Fe 1b 0.502 0.500 0.000
Fe 1a 0.002 0.000 0.999
Cu 1a 0.608 0.000 0.823
Cu 1a 0.393 0.000 0.177
Cu 1b 0.109 0.500 0.822
Cu 1b 0.894 0.500 0.176
Ni 1a 0.497 0.000 0.499
Ni 1a 0.216 0.000 0.650
Ni 1b 0.283 0.500 0.350
Ni 1b 0.003 0.500 0.501
O 1b 0.366 0.500 0.572
O 1a 0.574 0.000 0.710
O 1a 0.434 0.000 0.291
O 1b 0.650 0.500 0.427
O 1a 0.646 0.000 0.937
O 1a 0.357 0.000 0.064
O 1a 0.850 0.000 0.573
O 1a 0.134 0.000 0.428
O 1b 0.065 0.500 0.709
O 1b 0.926 0.500 0.290
O 1b 0.148 0.500 0.936
O 1b 0.858 0.500 0.063
Fe has 6 O at 1.92–2.15 Å; Cu has 2 O at 1.83–1.84 Å; Ni has 6 O at 1.99–2.16 Å.
Volume 10.48 Å³/atom. Energy 0.0 meV/atom.

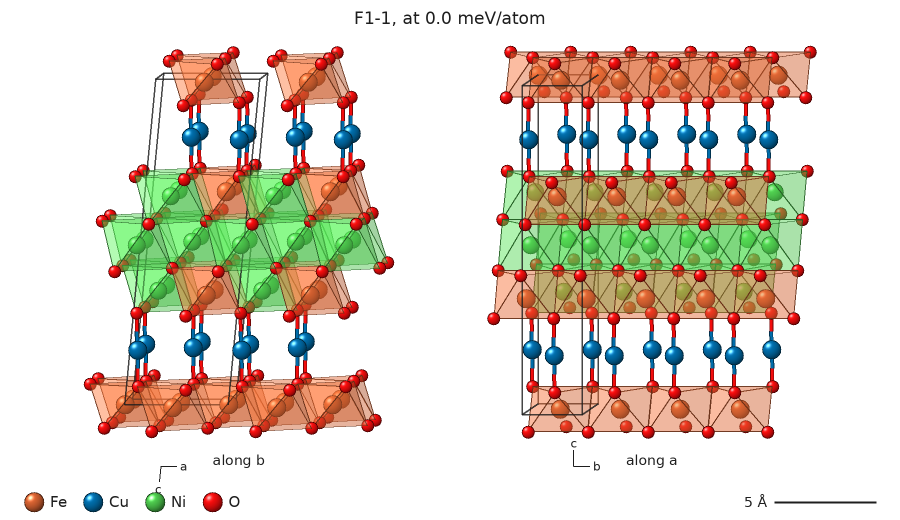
F1-1, at 0.0 meV/atom, seen along b (left) and along a (right), with its conventional cell outlined. Polyhedra are drawn round Fe and Ni.

The special quasirandom structure of F1, relaxed:
P1; a 5.950, b 5.985, c 16.278, α 84.1, β 84.7, γ 60.4
Fe 0.394 0.887 0.655
Fe 0.109 0.116 0.342
Fe 0.895 0.884 0.653
Fe 0.752 0.751 0.497
Fe 0.000 0.998 0.001
Fe 0.394 0.386 0.654
Fe 0.896 0.385 0.655
Fe 0.608 0.612 0.343
Cu 0.211 0.185 0.828
Cu 0.311 0.313 0.173
Cu 0.691 0.685 0.828
Cu 0.790 0.812 0.175
Cu 0.212 0.684 0.827
Cu 0.305 0.812 0.175
Cu 0.694 0.185 0.826
Cu 0.789 0.310 0.173
Ni 0.251 0.249 0.497
Ni 0.501 0.998 0.001
Ni 0.604 0.112 0.347
Ni 0.106 0.610 0.347
Ni 0.250 0.749 0.499
Ni 0.500 0.498 0.000
Ni 0.750 0.248 0.499
Ni 0.000 0.498 0.001
O 0.562 0.078 0.575
O 0.220 0.206 0.713
O 0.280 0.291 0.287
O 0.415 0.933 0.425
O 0.192 0.169 0.940
O 0.334 0.326 0.061
O 0.075 0.069 0.574
O 0.718 0.703 0.713
O 0.778 0.789 0.289
O 0.928 0.932 0.428
O 0.667 0.670 0.940
O 0.809 0.827 0.062
O 0.576 0.569 0.574
O 0.226 0.702 0.713
O 0.281 0.793 0.289
O 0.431 0.435 0.427
O 0.190 0.674 0.939
O 0.326 0.831 0.063
O 0.084 0.556 0.575
O 0.717 0.211 0.712
O 0.782 0.292 0.288
O 0.928 0.419 0.425
O 0.675 0.164 0.937
O 0.809 0.322 0.061
Fe has 6 O at 1.90–2.22 Å; Cu has 2 O at 1.80–1.86 Å; Ni has 6 O at 1.91–2.20 Å.
Volume 10.43 Å³/atom. Energy +77.0 meV/atom.

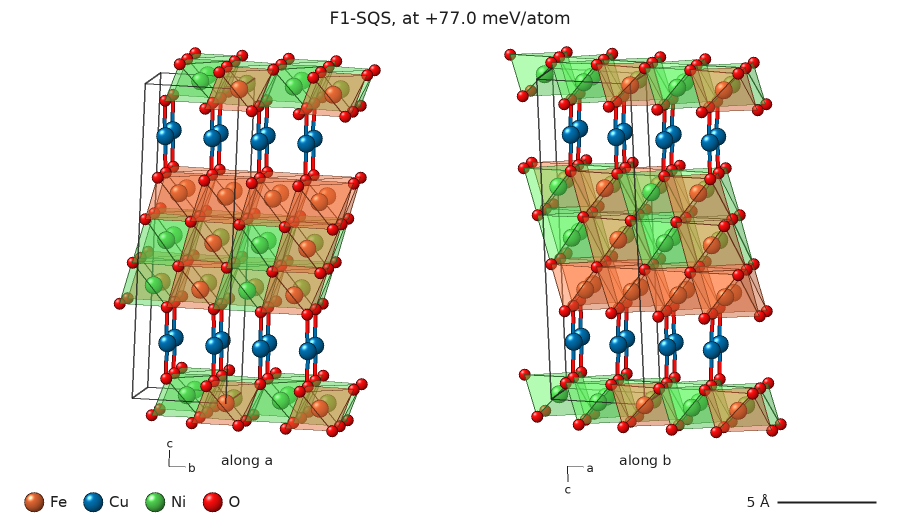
F1-SQS, at +77.0 meV/atom, seen along a (left) and along b (right), with its conventional cell outlined. Polyhedra are drawn round Fe and Ni.

## Framework F2

Framework F2 was taken from state S3. In its cell of 48 atoms, Fe and Ni share sites, which gives 12870 arrangements. With the shared sites taken as alike it has space group R-3m, and 32 symmetry operations map the cell on itself. Symmetry leaves 447 distinct ones, and all were relaxed.

At 900 K, kT = 0.07756 eV. For F2, the 10 largest terms g exp(−ΔE/kT), with ΔE in eV for the cell of 48 atoms above its lowest ordering, and g the number of arrangements that an ordering stands for:
32 × exp(−0.0943/0.07756) = 9.484
32 × exp(−0.1185/0.07756) = 6.942
32 × exp(−0.1237/0.07756) = 6.494
32 × exp(−0.1446/0.07756) = 4.958
32 × exp(−0.1455/0.07756) = 4.9
32 × exp(−0.1525/0.07756) = 4.479
32 × exp(−0.1529/0.07756) = 4.457
8 × exp(−0.0480/0.07756) = 4.306
16 × exp(−0.1084/0.07756) = 3.955
32 × exp(−0.1695/0.07756) = 3.598
The other 437 orderings add 176.
Z = 229.6, so F = −kT ln Z = -0.4216 eV for the cell, or -8.78 meV/atom. The mean ΔE is 0.2330 eV, so S = ln Z + ⟨ΔE⟩/kT = 5.436 + 3.004 = 8.440 k for the cell, against ln 12870 = 9.463 k for a random arrangement.

The lowest ordering of F2:
P21/m; a 5.189, b 3.004, c 8.268, α 90.0, β 102.1, γ 90.0
Fe 2e 0.030 0.750 0.336
Cu 2e 0.255 0.750 0.003
Ni 2e 0.467 0.750 0.652
O 2e 0.173 0.750 0.775
O 2e 0.766 0.750 0.501
O 2e 0.324 0.750 0.230
Fe has 6 O at 1.91–2.14 Å; Cu has 2 O at 1.83–1.84 Å; Ni has 6 O at 1.99–2.18 Å.
Volume 10.50 Å³/atom. Energy +0.5 meV/atom.

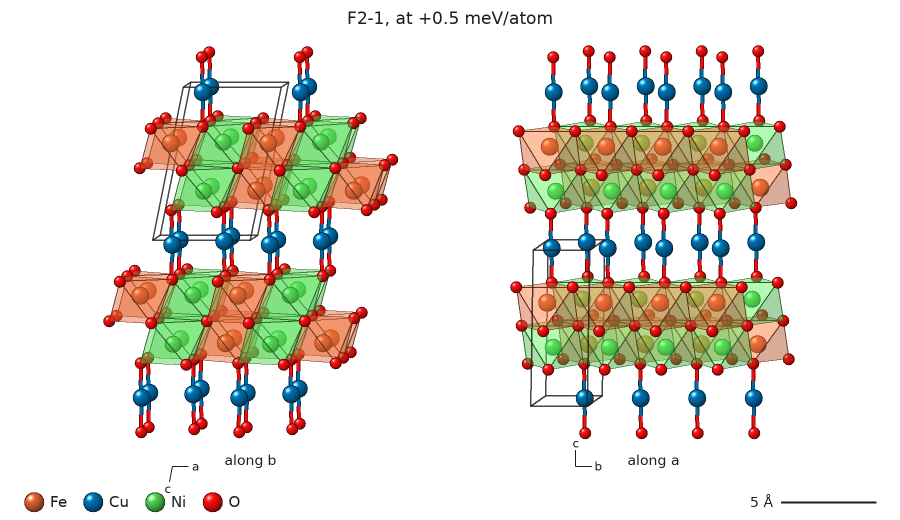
F2-1, at +0.5 meV/atom, seen along b (left) and along a (right), with its conventional cell outlined. Polyhedra are drawn round Fe and Ni.

The special quasirandom structure of F2, relaxed:
P1; a 7.932, b 7.947, c 8.813, α 105.1, β 104.9, γ 98.0
Fe 0.913 0.279 0.653
Fe 0.785 0.908 0.653
Fe 0.654 0.529 0.656
Fe 0.527 0.158 0.660
Fe 0.341 0.469 0.331
Fe 0.404 0.780 0.659
Fe 0.033 0.656 0.654
Fe 0.212 0.085 0.335
Cu 0.062 0.188 0.002
Cu 0.687 0.062 0.000
Cu 0.813 0.437 0.000
Cu 0.438 0.313 0.001
Cu 0.563 0.688 0.002
Cu 0.186 0.564 0.000
Cu 0.312 0.937 0.001
Cu 0.935 0.811 0.999
Ni 0.838 0.966 0.338
Ni 0.963 0.341 0.340
Ni 0.594 0.216 0.340
Ni 0.719 0.592 0.337
Ni 0.280 0.404 0.653
Ni 0.469 0.844 0.341
Ni 0.089 0.716 0.341
Ni 0.156 0.031 0.653
O 0.636 0.762 0.226
O 0.107 0.489 0.772
O 0.063 0.188 0.503
O 0.691 0.064 0.510
O 0.983 0.113 0.775
O 0.761 0.137 0.224
O 0.383 0.014 0.227
O 0.859 0.736 0.771
O 0.815 0.439 0.510
O 0.441 0.314 0.505
O 0.738 0.360 0.771
O 0.509 0.388 0.227
O 0.143 0.262 0.230
O 0.612 0.985 0.771
O 0.558 0.683 0.507
O 0.194 0.571 0.505
O 0.491 0.615 0.775
O 0.262 0.636 0.226
O 0.889 0.511 0.225
O 0.365 0.237 0.775
O 0.319 0.945 0.505
O 0.934 0.809 0.508
O 0.237 0.859 0.774
O 0.014 0.888 0.225
Fe has 6 O at 1.89–2.26 Å; Cu has 2 O at 1.81–1.86 Å; Ni has 6 O at 1.95–2.26 Å.
Volume 10.53 Å³/atom. Energy +16.3 meV/atom.

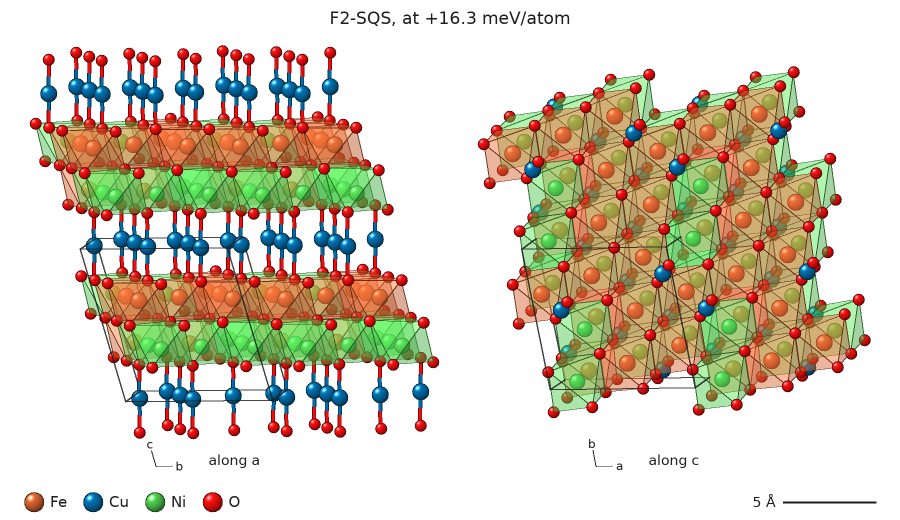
F2-SQS, at +16.3 meV/atom, seen along a (left) and along c (right), with its conventional cell outlined. Polyhedra are drawn round Fe and Ni.

## Framework F3

Framework F3 was taken from state S214. In its cell of 54 atoms, Fe and Ni share sites, which gives 48620 arrangements. With the shared sites taken as alike it has space group R3m, and 6 symmetry operations map the cell on itself. 1282 distinct ones were relaxed. A lattice cluster expansion proposed most of them, by importance sampling, but every energy is the potential's own.

At 900 K, kT = 0.07756 eV. For F3, the 10 largest terms g exp(−ΔE/kT), with ΔE in eV for the cell of 54 atoms above its lowest ordering, and g the number of arrangements that an ordering stands for:
41.34 × exp(−0.0330/0.07756) = 27
34.97 × exp(−0.0335/0.07756) = 22.71
22.76 × exp(−0.0042/0.07756) = 21.57
32.37 × exp(−0.0323/0.07756) = 21.35
31 × exp(−0.0316/0.07756) = 20.63
31 × exp(−0.0316/0.07756) = 20.63
31.38 × exp(−0.0333/0.07756) = 20.42
31.66 × exp(−0.0342/0.07756) = 20.37
19.73 × exp(−0.0018/0.07756) = 19.28
19.83 × exp(−0.0029/0.07756) = 19.11
The other 1272 orderings add 4138.
Z = 4351, so F = −kT ln Z = -0.6498 eV for the cell, or -12.03 meV/atom. The mean ΔE is 0.0230 eV, so S = ln Z + ⟨ΔE⟩/kT = 8.378 + 0.296 = 8.675 k for the cell, against ln 48620 = 10.792 k for a random arrangement.

The lowest ordering of F3:
P1; a 5.185, b 5.185, c 24.428, α 88.0, β 85.9, γ 60.0
Fe 0.123 0.337 0.640
Fe 0.901 0.329 0.307
Fe 0.791 0.002 0.640
Fe 0.569 0.995 0.307
Fe 0.344 0.335 0.974
Fe 0.641 0.330 0.084
Fe 0.417 0.669 0.750
Fe 0.535 0.662 0.417
Fe 0.010 0.001 0.974
Cu 0.047 0.668 0.861
Cu 0.159 0.666 0.526
Cu 0.270 0.331 0.194
Cu 0.715 0.335 0.860
Cu 0.833 0.329 0.526
Cu 0.942 0.994 0.194
Cu 0.382 0.001 0.861
Cu 0.496 0.003 0.526
Cu 0.606 0.666 0.193
Ni 0.086 0.335 0.747
Ni 0.203 0.329 0.411
Ni 0.676 0.667 0.977
Ni 0.976 0.665 0.079
Ni 0.752 0.002 0.747
Ni 0.869 0.996 0.411
Ni 0.456 0.670 0.641
Ni 0.236 0.662 0.309
Ni 0.308 0.999 0.079
O 0.775 0.669 0.692
O 0.076 0.668 0.786
O 0.130 0.669 0.601
O 0.869 0.662 0.358
O 0.248 0.325 0.269
O 0.854 0.331 0.451
O 0.995 0.325 0.026
O 0.026 0.668 0.936
O 0.297 0.332 0.118
O 0.438 0.334 0.692
O 0.735 0.340 0.785
O 0.809 0.330 0.602
O 0.561 0.327 0.358
O 0.911 0.999 0.269
O 0.523 0.994 0.451
O 0.659 0.017 0.026
O 0.690 0.329 0.936
O 0.960 0.000 0.118
O 0.103 0.004 0.692
O 0.406 0.997 0.785
O 0.470 0.009 0.602
O 0.226 0.998 0.358
O 0.587 0.662 0.268
O 0.192 0.662 0.450
O 0.324 0.661 0.025
O 0.352 0.005 0.936
O 0.629 0.663 0.117
Fe has 6 O at 1.91–2.26 Å; Cu has 2 O at 1.83–1.84 Å; Ni has 6 O at 1.98–2.20 Å.
Volume 10.51 Å³/atom. Energy +9.2 meV/atom.

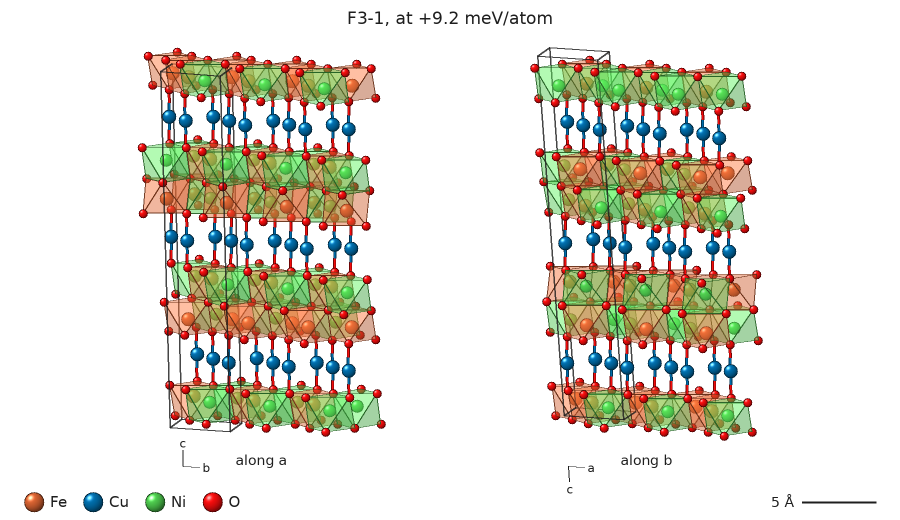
F3-1, at +9.2 meV/atom, seen along a (left) and along b (right), with its conventional cell outlined. Polyhedra are drawn round Fe and Ni.

The special quasirandom structure of F3, relaxed:
P1; a 5.186, b 5.186, c 24.436, α 85.9, β 88.0, γ 60.0
Fe 0.667 0.456 0.641
Fe 0.668 0.232 0.308
Fe 0.334 0.643 0.077
Fe 0.000 0.567 0.308
Fe 0.000 0.864 0.418
Fe 0.667 0.976 0.077
Fe 0.334 0.123 0.640
Fe 0.333 0.085 0.753
Fe 0.333 0.900 0.308
Cu 0.331 0.714 0.862
Cu 0.337 0.826 0.527
Cu 0.666 0.605 0.193
Cu 0.670 0.047 0.862
Cu 0.665 0.164 0.527
Cu 0.000 0.938 0.192
Cu 0.998 0.386 0.862
Cu 0.999 0.492 0.527
Cu 0.334 0.271 0.193
Ni 0.666 0.420 0.748
Ni 0.667 0.532 0.412
Ni 0.333 0.345 0.973
Ni 0.000 0.789 0.643
Ni 0.000 0.754 0.747
Ni 0.667 0.678 0.973
Ni 0.334 0.199 0.412
Ni 0.000 0.012 0.973
Ni 0.000 0.310 0.077
O 0.342 0.424 0.692
O 0.331 0.743 0.786
O 0.339 0.800 0.602
O 0.327 0.556 0.358
O 0.667 0.579 0.269
O 0.668 0.184 0.451
O 0.658 0.326 0.029
O 0.333 0.690 0.935
O 0.661 0.635 0.118
O 0.653 0.778 0.692
O 0.666 0.072 0.786
O 0.664 0.141 0.602
O 0.674 0.883 0.358
O 0.000 0.913 0.268
O 0.000 0.520 0.451
O 0.000 0.668 0.029
O 0.667 0.024 0.935
O 0.000 0.957 0.118
O 0.006 0.114 0.693
O 0.001 0.407 0.786
O 0.998 0.465 0.602
O 0.000 0.210 0.358
O 0.334 0.246 0.269
O 0.332 0.852 0.451
O 0.342 0.983 0.029
O 0.000 0.358 0.936
O 0.339 0.296 0.118
Fe has 6 O at 1.90–2.24 Å; Cu has 2 O at 1.80–1.85 Å; Ni has 6 O at 1.95–2.22 Å.
Volume 10.51 Å³/atom. Energy +31.9 meV/atom.

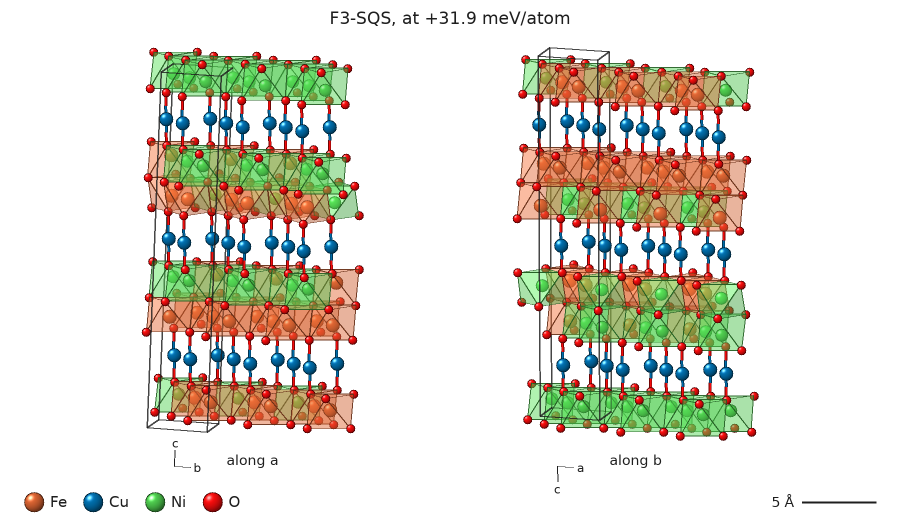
F3-SQS, at +31.9 meV/atom, seen along a (left) and along b (right), with its conventional cell outlined. Polyhedra are drawn round Fe and Ni.

## Competing phases

195 phases of these elements were relaxed in the same potential. They are known or predicted structures, some with an element swapped. The lowest mixture of them with the composition FeCuNiO3, by shares of the atoms, with formation energies in eV per atom:
0.1667 of NiO (Fm-3m), -1.2029
0.5833 of Fe2NiO4 (Imma), -1.6021
0.2500 of Cu2O (Pn-3m), -0.5349
The mixture's formation energy is -1.2688 and that of the lowest state of FeCuNiO3 is -1.2532 eV per atom, so the crystal lies 15.6 meV/atom above the mixture at 0 K, without zero-point energy. At 0 K in this potential, FeCuNiO3 is unstable against decomposition into NiO, Fe2NiO4 and Cu2O. A competing phase that the list lacks would raise that height.

Other phases, with the space group that each started in, its formation energy in eV per atom and its height in meV per atom above that mixture's plane, which isn't unique, as the mixture has fewer phases than elements:
Cu (Fm-3m) 0.000, 0
Cu (P63/mmc) 0.003, +3
Cu (P63/mmc) 0.008, +8
FeCuO2 (R-3m) -1.284, +18
FeCuO2 (C2/m) -1.284, +18
FeCuO2 (P63/mmc) -1.284, +18
CuNi9O10 (P-1) -1.142, +21
CuNiO2 (C2/m) -0.967, +36
Fe4CuNiO8 (C2/m) -1.508, +37
CuNi4O5 (C2/m) -1.082, +41
Cu4O3 (I41/amd) -0.646, +42
CuNi3O4 (Cmmm) -1.061, +42
Fe2O3 (R-3c) -1.718, +44
CuNi4O5 (I4/mmm) -1.078, +45
CuNiO2 (Pmna) -0.947, +56
Cu15Ni (P-6m2) 0.012, +62
CuNi3O4 (R-3m) -1.039, +64
Fe2O3 (Ia-3) -1.697, +65
NiO (P42/mmc) -1.135, +68
Fe5NiO8 (R-3m) -1.619, +68
CuO (Cccm) -0.733, +69
CuO (P42/mmc) -0.733, +69
CuO (C2/c) -0.733, +69
Ni17O18 (P-1) -1.145, +70
Cu4NiO5 (P2/m) -0.812, +71
Ni15O16 (Im-3m) -1.141, +75
FeNi6O8 (Fm-3m) -1.228, +82
FeNi2O4 (Fd-3m) -1.345, +87
FeNi2O4 (Imma) -1.345, +87
FeNi2O4 (R-3m) -1.345, +87
Fe2NiO4 (Fd-3m) -1.513, +89
Fe5CuO8 (F-43m) -1.539, +91
Fe2O3 (Pbcn) -1.668, +94
Cu8Ni (I4/mmm) 0.006, +95
Fe3O4 (Fd-3m) -1.669, +104
Fe3O4 (C2/c) -1.669, +104
Cu7Ni (Fm-3m) 0.005, +106
Ni10O11 (P-1) -1.115, +108
Fe5CuO8 (R-3m) -1.515, +115
Cu13Ni2 (P-1) 0.009, +116
Ni9O10 (P-1) -1.108, +116
Fe2CuO4 (I41/amd) -1.371, +117
CuNiO2 (P63/mmc) -0.884, +119
Ni10O11 (P-1) -1.099, +124
Fe2CuO4 (Fd-3m) -1.364, +124
Cu5Ni (Cmmm) 0.011, +145
Cu8O7 (Cm) -0.600, +149
Ni5O6 (C2/m) -1.084, +155
Cu6Ni (R-3m) 0.044, +159
Cu8O7 (C2) -0.590, +159
Cu13Ni3 (Amm2) 0.021, +171
Cu4Ni (P42/m) 0.013, +173
Fe5O7 (C2/m) -1.586, +182
Fe5O8 (P4332) -1.569, +186
Cu7Ni2 (P-31m) 0.012, +190
Fe13O19 (C2/m) -1.571, +193
FeNiO3 (R-3) -1.313, +210
Ni3O4 (Fd-3m) -1.046, +214
Ni3O4 (I41/amd) -1.046, +214
Fe4O5 (Cmcm) -1.560, +220
CuNi2O4 (Fd-3m) -0.925, +220
Fe3Cu3O8 (R-3m) -1.124, +221
Cu3Ni (P4/mmm) 0.022, +222
Cu3Ni (Pm-3m) 0.024, +225
FeNiO3 (R-3) -1.297, +226
Fe5O8 (C2/m) -1.525, +230
Fe5O8 (R-3m) -1.522, +234
FeCu2O4 (I41/amd) -0.959, +244
CuNi5O8 (R-3m) -0.946, +257
Cu3Ni3O8 (R-3m) -0.820, +268
Cu7Ni3 (C2/m) 0.029, +270
Cu2Ni (P-3m1) 0.009, +276
Fe5O8 (F-43m) -1.465, +291
Ni2O3 (R-3c) -0.978, +305
Ni2O3 (Ia-3) -0.958, +325
Cu3Ni2 (R-3m) 0.014, +334
FeCuO3 (R-3) -1.023, +339
Cu5Ni3 (Cmmm) 0.042, +342
Cu3O4 (P21/c) -0.567, +350
Fe9O10 (P-1) -1.440, +351
Fe8O9 (P-1) -1.438, +351
FeCu5O8 (F-43m) -0.707, +352
FeNi4O8 (C2/m) -1.032, +356
Fe7O8 (Fm-3m) -1.431, +357
Fe10O11 (P-1) -1.430, +362
Cu7Ni5 (Cmmm) 0.030, +364
Fe10O11 (P-1) -1.427, +365
Ni5O8 (C2/m) -0.927, +368
Fe10O11 (P-1) -1.423, +368
Fe17O18 (P-1) -1.411, +385
Cu5Ni4 (I4/mmm) 0.032, +388
Cu6Ni5 (C2/m) 0.035, +399
Fe38O39 (P-1) -1.394, +404
Ni5O8 (F-43m) -0.891, +405
CuNi (R-3m) 0.021, +422
FeO (Fm-3m) -1.376, +425
CuNi (P-6m2) 0.036, +436
Cu3O4 (Ibam) -0.445, +472
FeO (P42/mmc) -1.326, +475
Cu3Ni4 (I4/mmm) 0.028, +486
Cu4Ni5 (I4/mmm) 0.042, +487
FeCu3O6 (Cmmm) -0.674, +489
Cu5Ni7 (Pmm2) 0.028, +495
Cu2Ni3 (R-3m) 0.015, +496
Ni15O28 (P-1) -0.803, +521
Cu2O3 (Fdd2) -0.433, +530
FeO2 (Pnma) -1.205, +531
Cu3Ni5 (R-3m) 0.034, +535
FeO2 (Pm) -1.194, +542
FeO2 (I4/m) -1.194, +542
CuNi2 (P-3m1) 0.025, +559
NiO2 (R-3m) -0.770, +567
NiO2 (P-3m1) -0.769, +567
NiO2 (C2/m) -0.769, +567
Cu2O3 (Ia-3) -0.381, +582
NiO2 (R-3m) -0.755, +582
FeO2 (P-3m1) -1.141, +594
Fe8O17 (P1) -1.122, +608
Cu3Ni7 (C2/m) 0.048, +609
CuNi3 (R-3m) 0.019, +620
Cu3Ni8 (C2/m) 0.038, +621
CuNi3 (I4/mmm) 0.041, +642
Cu2Ni7 (P-31m) 0.030, +654
CuNi4 (Immm) 0.030, +671
Cu3Ni13 (Amm2) 0.030, +681
CuNi5 (P4/mmm) 0.019, +687
CuNi7 (Fm-3m) 0.021, +722
FeCu2Ni5 (I4/mmm) -0.021, +730
CuNi8 (I4/mmm) 0.023, +735
FeCu2Ni9 (P4/mmm) -0.003, +764
Ni (Fm-3m) 0.000, +801
FeCuNi6 (P4/mmm) -0.031, +819
Ni (P63/mmc) 0.021, +822
Fe2CuNi9 (P4/mmm) -0.055, +879
Ni (Im-3m) 0.082, +883
FeNi8 (I4/mmm) -0.046, +888
FeNi7 (Fm-3m) -0.040, +910
Fe4CuNi15 (P4/mmm) -0.073, +928
FeNi5 (Cmmm) -0.067, +934
Fe3Ni13 (P-6m2) -0.064, +961
FeNi4 (I4/m) -0.063, +978
FeNi3 (Pm-3m) -0.099, +1001
FeNi3 (I4/mmm) -0.083, +1017
FeNi3 (Pmmn) -0.083, +1018
Fe2Ni7 (P-31m) -0.042, +1025
Fe3Ni8 (C2/m) -0.083, +1044
Fe3Ni7 (C2/m) -0.087, +1073
Fe2Ni5 (C2/c) -0.055, +1088
FeNi2 (I41/amd) -0.085, +1115
Fe3Ni5 (Cmmm) -0.080, +1170
Fe2Ni3 (C2/m) -0.061, +1218
Fe3Ni4 (Immm) -0.075, +1238
Fe5Ni7 (C2/m) -0.058, +1241
Fe4Ni5 (I4/mmm) -0.064, +1269
Fe6CuNi5 (Cmmm) -0.038, +1294
FeNi (P4/mmm) -0.080, +1320
FeNi (R-3m) -0.014, +1386
Fe5Ni4 (I4/mmm) -0.036, +1430
Fe4Ni3 (P-1) -0.044, +1440
Fe3Ni2 (P4/mmm) -0.045, +1474
Fe7Ni5 (Cmmm) -0.014, +1485
Fe9Ni7 (Pm-3m) 0.023, +1497
Fe5Ni3 (Cmmm) -0.022, +1527
Fe3Cu (Cmmm) 0.069, +1567
Fe2Ni (Cmcm) -0.010, +1588
O2 (C2/m) 0.000, +1605
O2 (P41212) 0.003, +1608
Fe2Ni (P-3m1) 0.030, +1629
Fe7Ni3 (C2/m) -0.004, +1635
Fe5Ni2 (I4/mmm) -0.009, +1647
Fe3Ni (Cmmm) -0.011, +1688
Fe3Ni (P4/mmm) -0.005, +1693
Fe3Ni (Fm-3m) 0.006, +1705
Fe7Ni2 (P-3m1) 0.005, +1736
Fe4Ni (Fmmm) -0.008, +1750
Fe13Ni3 (P4/mmm) -0.009, +1764
Fe5Ni (Cmmm) -0.009, +1789
Fe7Ni (Im-3m) -0.011, +1837
Fe8Ni (I4/mmm) -0.011, +1854
Fe15Ni (Pm-3m) -0.009, +1914
Fe (Im-3m) 0.000, +1997
Fe (I4/mmm) 0.000, +1997
Fe (Fmmm) 0.000, +1997
Fe (Fm-3m) 0.152, +2150

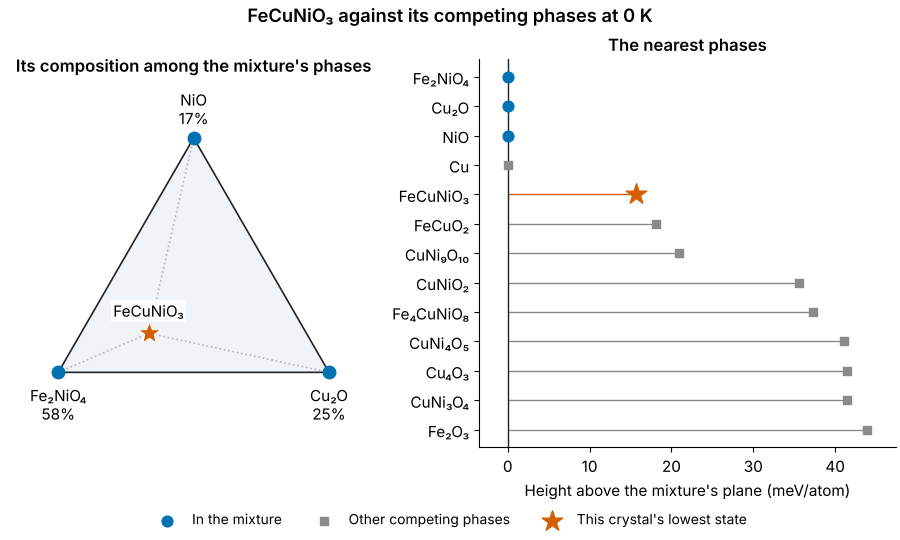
At 0 K the lowest state of FeCuNiO3 lies 15.6 meV/atom above the lowest mixture of the competing phases that were tried, which by shares of the atoms is 58% Fe2NiO4, 25% Cu2O and 17% NiO. On the right, the lowest form of each nearby phase is set against a plane through the mixture's energies. With fewer phases than elements that plane isn't unique, so the other phases' heights depend on its choice.

## The polymorphs against temperature

A polymorph is one ordered structure, or one framework with all its orderings, and states of nearly the same structure count as one. Its free energy is its static energy, with the free energy of its own orderings if it has any, plus harmonic vibrations, which for a framework are interpolated between those of up to three orderings. The symmetry copies of a framework's lowest ordering don't count as entropy in it. Polymorphs don't mix: at each temperature the crystal takes the one of lowest free energy. The harmonic estimate flatters floppy frameworks, above all when hot, and knows nothing of melting. Orderings are worked out for only a few frameworks at most, so any other polymorph has no entropy of mixing, and its free energy is an upper bound.

The polymorphs in order of free energy at 300 K, with the space group (at a tolerance of its own, so it can differ from the other tables') and the volume in Å³/atom of the lowest state, and the energy in meV per atom above the products: static, and then the free energy at 100, 300, 600 and 900 K:
F1, P21/m, 10.48: +15.6; +14.3, +13.2, +10.8, +8.3 (orderings of one framework)
F2, P21/m, 10.50: +16.2; +15.4, +14.2, +9.8, +4.3 (orderings of one framework)
F3, Cm, 10.50: +23.8; +22.8, +19.6, +14.2, +8.8 (orderings of one framework)
S252, P1, 10.42: +24.8; +23.2, +22.8, +21.5, +20.1
S313, Cm, 10.48: +27.3; +26.5, +26.5, +26.1, +25.6
S337, C2, 10.43: +28.7; +27.3, +26.7, +25.3, +23.8
S340, P1, 10.43: +28.8; +27.4, +26.8, +25.4, +23.9
S342, P1, 10.43: +28.9; +27.5, +26.9, +25.5, +24.0
S351, P1, 10.40: +29.4; +27.9, +27.7, +26.8, +25.8
S400, P1, 10.37: +33.9; +32.2, +32.3, +31.6, +30.7
S403, C2, 10.39: +34.9; +33.4, +33.0, +31.8, +30.4
S406, P1, 10.40: +35.0; +33.6, +33.2, +31.9, +30.5 (its lowest state is S404; vibrations borrowed from the most alike state)

Would FeCuNiO3 split into other compounds? At each temperature in K, its lowest polymorph, that polymorph's free energy in meV per atom above the products', so that it splits where this is positive, and the reaction:
0 (static): S1, +15.6; 2 FeCuNiO3 → NiO + Fe2NiO4 + Cu2O
100: F1, +14.3; 2 FeCuNiO3 → NiO + Fe2NiO4 + Cu2O
200: F1, +13.8; 2 FeCuNiO3 → NiO + Fe2NiO4 + Cu2O
300: F1, +13.2; 2 FeCuNiO3 → NiO + Fe2NiO4 + Cu2O
450: F1, +12.0; 2 FeCuNiO3 → NiO + Fe2NiO4 + Cu2O
600: F2, +9.8; 2 FeCuNiO3 → NiO + Fe2NiO4 + Cu2O
750: F2, +7.1; 2 FeCuNiO3 → NiO + Fe2NiO4 + Cu2O
900: F2, +4.3; 2 FeCuNiO3 → NiO + Fe2NiO4 + Cu2O

In this potential, at 100, 200, 300, 450, 600 and 750 K FeCuNiO3 is unstable, and would split into Cu2O, Fe2NiO4 and NiO; at 900 K it is within 5 meV/atom of Cu2O, Fe2NiO4 and NiO, which is taken as too close to call. The products are the lowest mixture of the competing phases at each temperature, as ordered harmonic solids or ideal gases at 1 bar. There are no liquids, so a temperature at which a gas appears is rough. They form no solid solutions, which flatters a hot crystal. Nothing here says how fast it would split.

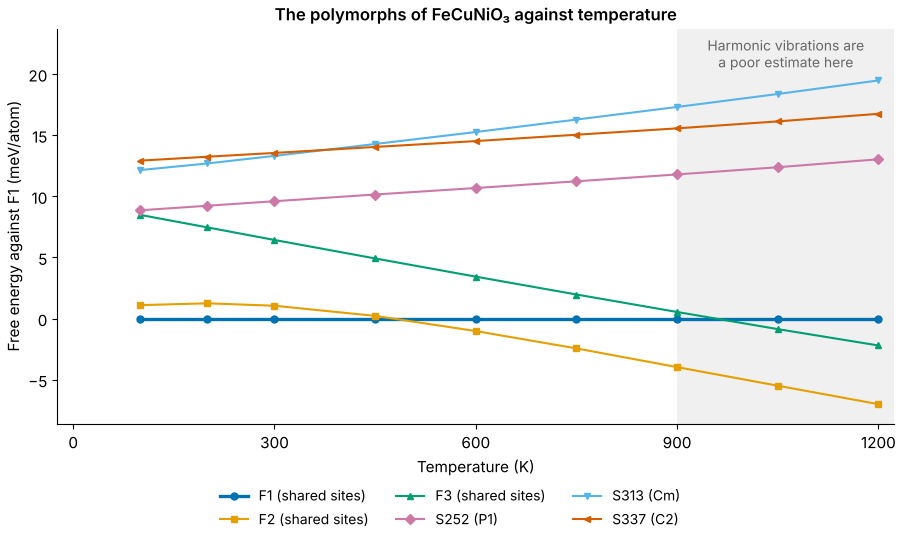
The free energies of the 6 polymorphs that come nearest to the lowest at some temperature up to 900 K, each with harmonic vibrations and any orderings of its own. The lowest is F1 from 100 to 450 K and F2 from 600 to 900 K. The next is F2 at 300 K, 1.1 meV/atom higher, and F1 at 900 K, 4.0 meV/atom higher.

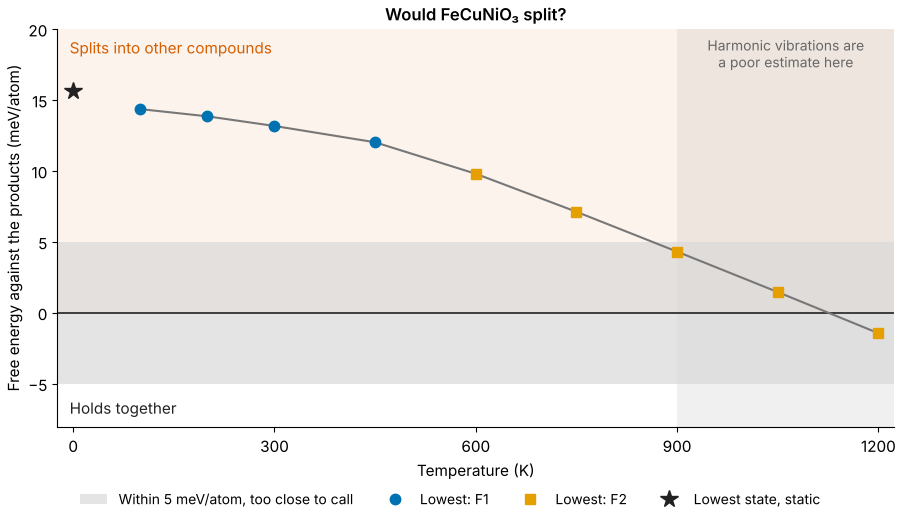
The free energy of the lowest polymorph against the lowest products at each temperature, in the learned potential with harmonic vibrations on both sides. It lies at +13.2 meV/atom at 300 K and +4.3 at 900 K. The products are Cu2O, Fe2NiO4 and NiO at 300 K, and the same at 900 K. They form no solid solutions, and nothing is allowed to melt.
